# The electronic properties of each polymorph of Cs5K5Rb6Tl5Au6Cl18F9

The nominal charges in Cs5K5Rb6Tl5Au6Cl18F9 are Cs +1, K +1, Rb +1, Tl +1, Au +1, Cl -1 and F -1. A search with a learned interatomic potential found its low states, of which a few were chosen to stand for the rest. The states were relaxed in DFT (VASP 6.6.1, r²SCAN+rVV10, PAW, a cutoff of 600 eV, no spin-orbit coupling and no U), keeping their symmetry. They were picked by the potential's energies, as the lowest states of the close polymorphs and of some unlike ones, with samples of the orderings, so some low states are left out. The relaxations used a coarser k-mesh than the final energies and bands. A structure is given by its space group, its conventional cell in Å and degrees, and one atom of each site, with its Wyckoff position and fractional coordinates. Wave vectors and meshes refer to the primitive cell that was calculated, which isn't always the one printed. An atom's neighbours are those within 1.2 times the distance of its nearest, with each distance scaled by the two atoms' covalent radii, and any within the sum of those radii.

The states, with their space group (at a looser tolerance than in the listed structures), their energy in meV per atom above the lowest in DFT and in the learned potential, their volume in Å³/atom, and their r²SCAN+rVV10 gap in eV:
F1-1 (one ordering of polymorph F1), P1: 0.0, 0.0, 28.84, 3.36 (5.50 in the hybrid)
S4 (an ordered state), P1: +1.2, +1.2, 28.87, 3.21 (5.30 in the hybrid)
F1-176 (an ordering of polymorph F1), P1: +1.2, +2.1, 28.75, 3.35 (5.52 in the hybrid)
S9 (an ordered state), P1: +1.5, +2.3, 28.54, 3.10 (5.33 in the hybrid)
S7 (an ordered state), P1: +1.5, +1.9, 28.82, 3.11 (5.34 in the hybrid)
S12 (an ordered state of polymorph S7), P1: +1.9, +2.5, 28.82, 3.06 (5.24 in the hybrid)
S21 (an ordered state of polymorph S9), P1: +2.0, +3.1, 28.60, 3.07 (5.29 in the hybrid)
S50 (an ordered state), P1: +2.5, +4.1, 28.56, 3.35 (5.65 in the hybrid)
S86 (an ordered state), P1: +5.5, +5.6, 28.95, 3.13 (5.20 in the hybrid)
S76 (an ordered state), P1: +5.6, +5.3, 29.07, 3.30 (5.42 in the hybrid)
S82 (an ordered state), P1: +6.4, +5.5, 29.26, 3.47 (5.66 in the hybrid)
F1-691 (an ordering of polymorph F1), P1: +6.5, +5.9, 29.23, 3.42 (5.66 in the hybrid)
S97 (an ordered state of polymorph S82), P1: +7.0, +5.9, 29.28, 3.52 (5.71 in the hybrid)
F1-1242 (an ordering of polymorph F1), P1: +11.8, +11.7, 29.03, 3.12 (5.29 in the hybrid)
F1-1515 (an ordering of polymorph F1), P1: +16.4, +16.3, 29.17, 3.20 (5.29 in the hybrid)
F1-SQS (a special quasirandom structure of polymorph F1), P1: +71.0, +74.3, 29.76, 2.38 (4.66 in the hybrid)
The hybrid's share of exact exchange is 1/ε∞. For S4, F1-1242, F1-691, F1-1515, F1-176, S7, S12, S9, S21, S50, S76, S86, S82 and S97 it was taken from another low structure's ε∞. Any other ordering takes its framework's.

The polymorphs in DFT, with the static energy of the lowest state calculated for each, in meV per atom above the lowest of all and then against the competing mixture:
F1: 0.0, +96.7
S4: +1.2, +97.9
S9: +1.5, +98.2
S7: +1.5, +98.2
S50: +2.5, +99.2
S86: +5.5, +102.2
S76: +5.6, +102.3
S82: +6.4, +103.1
In static DFT Cs5K5Rb6Tl5Au6Cl18F9 lies 96.7 meV/atom above Cs3TlCl6, KCl, RbCl, Rb3TlCl6, TlCl, Au and Cs2KTlF6, which are DFT's lowest mixture of the solids that the potential put in a mixture at any temperature. With the potential's free energies shifted by DFT, the lowest polymorph with DFT and its free energy above the products in meV per atom are F1 at +93.9 at 100 K, F1 at +86.2 at 300 K, F1 at +80.1 at 450 K, F1 at +73.0 at 600 K and F1 at +55.4 at 900 K. On that basis, at 100 and 300 K Cs5K5Rb6Tl5Au6Cl18F9 is unstable, and would split into Au, Cs2KTlF6, Cs3TlCl6, KCl, Rb3TlCl6, RbCl and TlCl; at 450 and 600 K it is unstable, and would split into Au, Cs2KTlF6, Cs2RbTlCl6, KCl, Rb3TlCl6, RbCl and TlCl; at 900 K it is unstable, and would split into Au, Cs2KTlF6, Cs2RbTlCl6, KCl, KRb2Cl3, Rb3TlCl6 and TlCl.

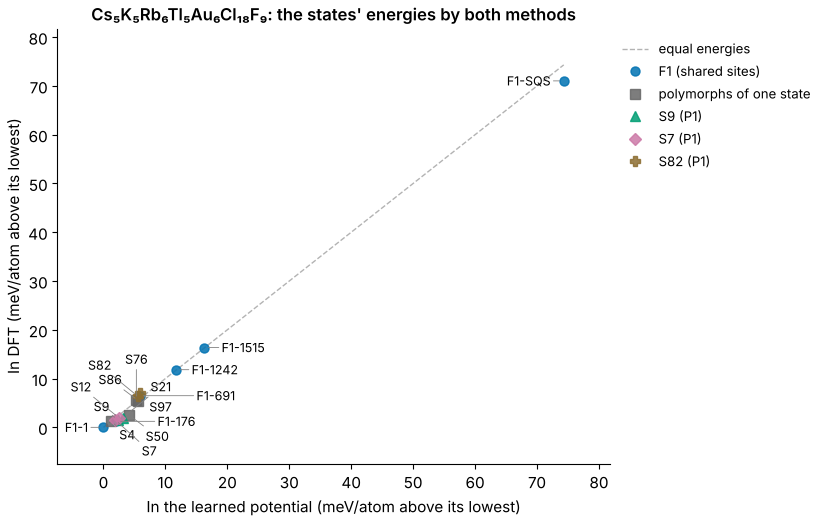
The static energies of the 16 states relaxed in r²SCAN+rVV10 against the learned potential's, by polymorph. Both put F1-1 lowest. After a common shift the two differ by 1.0 meV/atom, as a root mean square.

## Each polymorph's properties

Each polymorph has its own properties, averaged over its own orderings and no others. An ordering's share is the potential's, for all the orderings that it stands for, times the Boltzmann factor of what DFT changes in the energy of its cell. Where one ordering's DFT energy is rough, its polymorph keeps the potential's shares, and DFT moves no weight. An error of 1 meV per atom in a large cell is several kT, so DFT's shares can fall on one ordering by chance, and the average under the potential's own shares follows in brackets. The spread is that over the orderings. The polymorphs' properties are for static structures, with no thermal expansion and no shift of the gap by vibrations.

Polymorph F1 at 100 K: F1-176 85%, F1-1 15%. That is 1.3 effective orderings, and DFT moved 83% of the weight.
volume: 28.76 Å³/atom, spread 0.03 (28.84)
r²SCAN+rVV10 gap: 3.351 eV, spread 0.005 (3.362)
r²SCAN+rVV10 direct gap: 3.377 eV, spread 0.012 (3.405)
gap in the hybrid: 5.516 eV, spread 0.006 (5.503)
mean inverse hole mass: 0.14 per electron mass, spread 0.02 (0.19)
mean inverse electron mass: 0.24 per electron mass, spread 0.02 (0.20)
framework's ε∞: 2.87, over 15% of the weight

Polymorph F1 at 200 K: F1-176 90%, F1-1 10%. That is 1.2 effective orderings, and DFT moved 53% of the weight.
volume: 28.76 Å³/atom, spread 0.03 (28.81)
r²SCAN+rVV10 gap: 3.350 eV, spread 0.004 (3.357)
r²SCAN+rVV10 direct gap: 3.375 eV, spread 0.010 (3.394)
gap in the hybrid: 5.517 eV, spread 0.005 (5.509)
mean inverse hole mass: 0.14 per electron mass, spread 0.02 (0.17)
mean inverse electron mass: 0.24 per electron mass, spread 0.01 (0.22)
framework's ε∞: 2.87, over 10% of the weight

Polymorph F1 at 300 K: F1-176 93%, F1-1 6.6%. That is 1.1 effective orderings, and DFT moved 28% of the weight.
volume: 28.76 Å³/atom, spread 0.04 (28.80)
r²SCAN+rVV10 gap: 3.350 eV, spread 0.005 (3.357)
r²SCAN+rVV10 direct gap: 3.374 eV, spread 0.009 (3.385)
gap in the hybrid: 5.518 eV, spread 0.009 (5.522)
mean inverse hole mass: 0.14 per electron mass, spread 0.01 (0.15)
mean inverse electron mass: 0.24 per electron mass, spread 0.01 (0.23)
framework's ε∞: 2.87, over 6.6% of the weight

Polymorph F1 at 450 K: F1-176 87%, F1-691 8.8%, F1-1 3.5%, F1-1242 1.0%. That is 1.3 effective orderings, and DFT moved 37% of the weight.
volume: 28.80 Å³/atom, spread 0.14 (28.96)
r²SCAN+rVV10 gap: 3.353 eV, spread 0.030 (3.372)
r²SCAN+rVV10 direct gap: 3.375 eV, spread 0.029 (3.386)
gap in the hybrid: 5.529 eV, spread 0.048 (5.571)
mean inverse hole mass: 0.13 per electron mass, spread 0.02 (0.13)
mean inverse electron mass: 0.25 per electron mass, spread 0.02 (0.26)
framework's ε∞: 2.87, over 3.5% of the weight

Polymorph F1 at 600 K: F1-176 52%, F1-691 31%, F1-1242 13%, F1-1515 2.4%, F1-1 1.4%. That is 2.6 effective orderings, and DFT moved 31% of the weight.
volume: 28.95 Å³/atom, spread 0.22 (29.09)
r²SCAN+rVV10 gap: 3.336 eV, spread 0.093 (3.350)
r²SCAN+rVV10 direct gap: 3.349 eV, spread 0.096 (3.356)
gap in the hybrid: 5.527 eV, spread 0.119 (5.563)
mean inverse hole mass: 0.14 per electron mass, spread 0.05 (0.13)
mean inverse electron mass: 0.24 per electron mass, spread 0.04 (0.25)
framework's ε∞: 2.87, over 1.4% of the weight

Polymorph F1 at 750 K: F1-691 34%, F1-1242 33%, F1-176 19%, F1-1515 14%. That is 3.6 effective orderings, and DFT moved 14% of the weight.
volume: 29.06 Å³/atom, spread 0.17 (29.12)
r²SCAN+rVV10 gap: 3.276 eV, spread 0.128 (3.291)
r²SCAN+rVV10 direct gap: 3.280 eV, spread 0.131 (3.293)
gap in the hybrid: 5.461 eV, spread 0.167 (5.488)
mean inverse hole mass: 0.17 per electron mass, spread 0.07 (0.16)
mean inverse electron mass: 0.22 per electron mass, spread 0.06 (0.23)
framework's ε∞: 2.87, over 0.4% of the weight

Polymorph F1 at 900 K: F1-1242 40%, F1-1515 30%, F1-691 23%, F1-176 6.2%. That is 3.2 effective orderings, and DFT moved 7.7% of the weight.
volume: 29.10 Å³/atom, spread 0.12 (29.12)
r²SCAN+rVV10 gap: 3.228 eV, spread 0.118 (3.242)
r²SCAN+rVV10 direct gap: 3.230 eV, spread 0.120 (3.242)
gap in the hybrid: 5.392 eV, spread 0.159 (5.413)
mean inverse hole mass: 0.20 per electron mass, spread 0.06 (0.19)
mean inverse electron mass: 0.20 per electron mass, spread 0.05 (0.21)
framework's ε∞: 2.87, over 0.1% of the weight

Polymorph F1 at 1050 K: F1-1515 45%, F1-1242 38%, F1-691 15%, F1-176 2.2%. That is 2.7 effective orderings, and DFT moved 4.4% of the weight.
volume: 29.11 Å³/atom, spread 0.09 (29.12)
r²SCAN+rVV10 gap: 3.205 eV, spread 0.098 (3.214)
r²SCAN+rVV10 direct gap: 3.206 eV, spread 0.099 (3.214)
gap in the hybrid: 5.350 eV, spread 0.134 (5.364)
mean inverse hole mass: 0.21 per electron mass, spread 0.05 (0.20)
mean inverse electron mass: 0.19 per electron mass, spread 0.04 (0.19)
framework's ε∞: 2.87, for under 0.05% of the weight

Polymorph F1 at 1200 K: F1-1515 58%, F1-1242 32%, F1-691 9.2%. That is 2.2 effective orderings, and DFT moved 2.5% of the weight.
volume: 29.12 Å³/atom, spread 0.08 (29.13)
r²SCAN+rVV10 gap: 3.196 eV, spread 0.081 (3.201)
r²SCAN+rVV10 direct gap: 3.196 eV, spread 0.081 (3.201)
gap in the hybrid: 5.326 eV, spread 0.110 (5.335)
mean inverse hole mass: 0.21 per electron mass, spread 0.05 (0.21)
mean inverse electron mass: 0.18 per electron mass, spread 0.03 (0.19)
framework's ε∞: 2.87, for under 0.05% of the weight

Polymorph F1 at 1500 K: F1-1515 74%, F1-1242 22%, F1-691 4.0%. That is 1.7 effective orderings, and DFT moved 1.0% of the weight.
volume: 29.14 Å³/atom, spread 0.06 (29.14)
r²SCAN+rVV10 gap: 3.192 eV, spread 0.057 (3.194)
r²SCAN+rVV10 direct gap: 3.192 eV, spread 0.057 (3.194)
gap in the hybrid: 5.304 eV, spread 0.074 (5.307)
mean inverse hole mass: 0.21 per electron mass, spread 0.03 (0.21)
mean inverse electron mass: 0.18 per electron mass, spread 0.02 (0.18)
framework's ε∞: 2.87, for under 0.05% of the weight

Polymorph F1 at 1800 K: F1-1515 84%, F1-1242 14%, F1-691 2.0%. That is 1.4 effective orderings, and DFT moved 0.5% of the weight.
volume: 29.15 Å³/atom, spread 0.05 (29.15)
r²SCAN+rVV10 gap: 3.193 eV, spread 0.042 (3.194)
r²SCAN+rVV10 direct gap: 3.193 eV, spread 0.042 (3.194)
gap in the hybrid: 5.295 eV, spread 0.052 (5.297)
mean inverse hole mass: 0.21 per electron mass, spread 0.03 (0.21)
mean inverse electron mass: 0.18 per electron mass, spread 0.02 (0.18)
framework's ε∞: 2.87, for under 0.05% of the weight

Polymorph S4, which is taken as one ordered structure:
volume: 28.87 Å³/atom
r²SCAN+rVV10 gap: 3.209 eV
r²SCAN+rVV10 direct gap: 3.280 eV
gap in the hybrid: 5.298 eV
mean inverse hole mass: 0.31 per electron mass
mean inverse electron mass: 0.23 per electron mass

Polymorph S9 at 100 K, from its state S9 alone, its lowest in free energy:
volume: 28.54 Å³/atom
r²SCAN+rVV10 gap: 3.101 eV
r²SCAN+rVV10 direct gap: 3.112 eV
gap in the hybrid: 5.330 eV
mean inverse hole mass: 0.21 per electron mass
mean inverse electron mass: 0.10 per electron mass

Polymorph S9 at 200 K, from its state S9 alone, its lowest in free energy:
volume: 28.54 Å³/atom
r²SCAN+rVV10 gap: 3.101 eV
r²SCAN+rVV10 direct gap: 3.112 eV
gap in the hybrid: 5.330 eV
mean inverse hole mass: 0.21 per electron mass
mean inverse electron mass: 0.10 per electron mass

Polymorph S9 at 300 K, from its state S9 alone, its lowest in free energy:
volume: 28.54 Å³/atom
r²SCAN+rVV10 gap: 3.101 eV
r²SCAN+rVV10 direct gap: 3.112 eV
gap in the hybrid: 5.330 eV
mean inverse hole mass: 0.21 per electron mass
mean inverse electron mass: 0.10 per electron mass

Polymorph S9 at 450 K, from its state S21 alone, its lowest in free energy:
volume: 28.60 Å³/atom
r²SCAN+rVV10 gap: 3.066 eV
r²SCAN+rVV10 direct gap: 3.077 eV
gap in the hybrid: 5.287 eV
mean inverse hole mass: 0.18 per electron mass
mean inverse electron mass: 0.14 per electron mass

Polymorph S9 at 600 K, from its state S21 alone, its lowest in free energy:
volume: 28.60 Å³/atom
r²SCAN+rVV10 gap: 3.066 eV
r²SCAN+rVV10 direct gap: 3.077 eV
gap in the hybrid: 5.287 eV
mean inverse hole mass: 0.18 per electron mass
mean inverse electron mass: 0.14 per electron mass

Polymorph S9 at 750 K, from its state S21 alone, its lowest in free energy:
volume: 28.60 Å³/atom
r²SCAN+rVV10 gap: 3.066 eV
r²SCAN+rVV10 direct gap: 3.077 eV
gap in the hybrid: 5.287 eV
mean inverse hole mass: 0.18 per electron mass
mean inverse electron mass: 0.14 per electron mass

Polymorph S9 at 900 K, from its state S21 alone, its lowest in free energy:
volume: 28.60 Å³/atom
r²SCAN+rVV10 gap: 3.066 eV
r²SCAN+rVV10 direct gap: 3.077 eV
gap in the hybrid: 5.287 eV
mean inverse hole mass: 0.18 per electron mass
mean inverse electron mass: 0.14 per electron mass

Polymorph S9 at 1050 K, from its state S21 alone, its lowest in free energy:
volume: 28.60 Å³/atom
r²SCAN+rVV10 gap: 3.066 eV
r²SCAN+rVV10 direct gap: 3.077 eV
gap in the hybrid: 5.287 eV
mean inverse hole mass: 0.18 per electron mass
mean inverse electron mass: 0.14 per electron mass

Polymorph S9 at 1200 K, from its state S21 alone, its lowest in free energy:
volume: 28.60 Å³/atom
r²SCAN+rVV10 gap: 3.066 eV
r²SCAN+rVV10 direct gap: 3.077 eV
gap in the hybrid: 5.287 eV
mean inverse hole mass: 0.18 per electron mass
mean inverse electron mass: 0.14 per electron mass

Polymorph S9 at 1500 K, from its state S21 alone, its lowest in free energy:
volume: 28.60 Å³/atom
r²SCAN+rVV10 gap: 3.066 eV
r²SCAN+rVV10 direct gap: 3.077 eV
gap in the hybrid: 5.287 eV
mean inverse hole mass: 0.18 per electron mass
mean inverse electron mass: 0.14 per electron mass

Polymorph S9 at 1800 K, from its state S21 alone, its lowest in free energy:
volume: 28.60 Å³/atom
r²SCAN+rVV10 gap: 3.066 eV
r²SCAN+rVV10 direct gap: 3.077 eV
gap in the hybrid: 5.287 eV
mean inverse hole mass: 0.18 per electron mass
mean inverse electron mass: 0.14 per electron mass

Polymorph S7 at 100 K, from its state S7 alone, its lowest in free energy:
volume: 28.82 Å³/atom
r²SCAN+rVV10 gap: 3.110 eV
r²SCAN+rVV10 direct gap: 3.117 eV
gap in the hybrid: 5.336 eV
mean inverse hole mass: 0.21 per electron mass
mean inverse electron mass: 0.17 per electron mass

Polymorph S7 at 200 K, from its state S7 alone, its lowest in free energy:
volume: 28.82 Å³/atom
r²SCAN+rVV10 gap: 3.110 eV
r²SCAN+rVV10 direct gap: 3.117 eV
gap in the hybrid: 5.336 eV
mean inverse hole mass: 0.21 per electron mass
mean inverse electron mass: 0.17 per electron mass

Polymorph S7 at 300 K, from its state S12 alone, its lowest in free energy:
volume: 28.82 Å³/atom
r²SCAN+rVV10 gap: 3.060 eV
r²SCAN+rVV10 direct gap: 3.060 eV
gap in the hybrid: 5.243 eV
mean inverse hole mass: 0.17 per electron mass
mean inverse electron mass: 0.14 per electron mass

Polymorph S7 at 450 K, from its state S12 alone, its lowest in free energy:
volume: 28.82 Å³/atom
r²SCAN+rVV10 gap: 3.060 eV
r²SCAN+rVV10 direct gap: 3.060 eV
gap in the hybrid: 5.243 eV
mean inverse hole mass: 0.17 per electron mass
mean inverse electron mass: 0.14 per electron mass

Polymorph S7 at 600 K, from its state S12 alone, its lowest in free energy:
volume: 28.82 Å³/atom
r²SCAN+rVV10 gap: 3.060 eV
r²SCAN+rVV10 direct gap: 3.060 eV
gap in the hybrid: 5.243 eV
mean inverse hole mass: 0.17 per electron mass
mean inverse electron mass: 0.14 per electron mass

Polymorph S7 at 750 K, from its state S12 alone, its lowest in free energy:
volume: 28.82 Å³/atom
r²SCAN+rVV10 gap: 3.060 eV
r²SCAN+rVV10 direct gap: 3.060 eV
gap in the hybrid: 5.243 eV
mean inverse hole mass: 0.17 per electron mass
mean inverse electron mass: 0.14 per electron mass

Polymorph S7 at 900 K, from its state S12 alone, its lowest in free energy:
volume: 28.82 Å³/atom
r²SCAN+rVV10 gap: 3.060 eV
r²SCAN+rVV10 direct gap: 3.060 eV
gap in the hybrid: 5.243 eV
mean inverse hole mass: 0.17 per electron mass
mean inverse electron mass: 0.14 per electron mass

Polymorph S7 at 1050 K, from its state S12 alone, its lowest in free energy:
volume: 28.82 Å³/atom
r²SCAN+rVV10 gap: 3.060 eV
r²SCAN+rVV10 direct gap: 3.060 eV
gap in the hybrid: 5.243 eV
mean inverse hole mass: 0.17 per electron mass
mean inverse electron mass: 0.14 per electron mass

Polymorph S7 at 1200 K, from its state S12 alone, its lowest in free energy:
volume: 28.82 Å³/atom
r²SCAN+rVV10 gap: 3.060 eV
r²SCAN+rVV10 direct gap: 3.060 eV
gap in the hybrid: 5.243 eV
mean inverse hole mass: 0.17 per electron mass
mean inverse electron mass: 0.14 per electron mass

Polymorph S7 at 1500 K, from its state S12 alone, its lowest in free energy:
volume: 28.82 Å³/atom
r²SCAN+rVV10 gap: 3.060 eV
r²SCAN+rVV10 direct gap: 3.060 eV
gap in the hybrid: 5.243 eV
mean inverse hole mass: 0.17 per electron mass
mean inverse electron mass: 0.14 per electron mass

Polymorph S7 at 1800 K, from its state S12 alone, its lowest in free energy:
volume: 28.82 Å³/atom
r²SCAN+rVV10 gap: 3.060 eV
r²SCAN+rVV10 direct gap: 3.060 eV
gap in the hybrid: 5.243 eV
mean inverse hole mass: 0.17 per electron mass
mean inverse electron mass: 0.14 per electron mass

Polymorph S50, which is taken as one ordered structure:
volume: 28.56 Å³/atom
r²SCAN+rVV10 gap: 3.353 eV
r²SCAN+rVV10 direct gap: 3.368 eV
gap in the hybrid: 5.654 eV
mean inverse hole mass: 0.10 per electron mass
mean inverse electron mass: 0.36 per electron mass

Polymorph S86, which is taken as one ordered structure:
volume: 28.95 Å³/atom
r²SCAN+rVV10 gap: 3.131 eV
r²SCAN+rVV10 direct gap: 3.198 eV
gap in the hybrid: 5.202 eV
mean inverse hole mass: 0.41 per electron mass
mean inverse electron mass: 0.14 per electron mass

Polymorph S76, which is taken as one ordered structure:
volume: 29.07 Å³/atom
r²SCAN+rVV10 gap: 3.303 eV
r²SCAN+rVV10 direct gap: 3.319 eV
gap in the hybrid: 5.419 eV
mean inverse hole mass: 0.28 per electron mass
mean inverse electron mass: 0.12 per electron mass

Polymorph S82 at 100 K, from its state S82 alone, its lowest in free energy:
volume: 29.26 Å³/atom
r²SCAN+rVV10 gap: 3.471 eV
r²SCAN+rVV10 direct gap: 3.489 eV
gap in the hybrid: 5.656 eV
mean inverse hole mass: 0.19 per electron mass
mean inverse electron mass: 0.30 per electron mass

Polymorph S82 at 200 K, from its state S82 alone, its lowest in free energy:
volume: 29.26 Å³/atom
r²SCAN+rVV10 gap: 3.471 eV
r²SCAN+rVV10 direct gap: 3.489 eV
gap in the hybrid: 5.656 eV
mean inverse hole mass: 0.19 per electron mass
mean inverse electron mass: 0.30 per electron mass

Polymorph S82 at 300 K, from its state S82 alone, its lowest in free energy:
volume: 29.26 Å³/atom
r²SCAN+rVV10 gap: 3.471 eV
r²SCAN+rVV10 direct gap: 3.489 eV
gap in the hybrid: 5.656 eV
mean inverse hole mass: 0.19 per electron mass
mean inverse electron mass: 0.30 per electron mass

Polymorph S82 at 450 K, from its state S82 alone, its lowest in free energy:
volume: 29.26 Å³/atom
r²SCAN+rVV10 gap: 3.471 eV
r²SCAN+rVV10 direct gap: 3.489 eV
gap in the hybrid: 5.656 eV
mean inverse hole mass: 0.19 per electron mass
mean inverse electron mass: 0.30 per electron mass

Polymorph S82 at 600 K, from its state S97 alone, its lowest in free energy:
volume: 29.28 Å³/atom
r²SCAN+rVV10 gap: 3.523 eV
r²SCAN+rVV10 direct gap: 3.554 eV
gap in the hybrid: 5.707 eV
mean inverse hole mass: 0.23 per electron mass
mean inverse electron mass: 0.31 per electron mass

Polymorph S82 at 750 K, from its state S97 alone, its lowest in free energy:
volume: 29.28 Å³/atom
r²SCAN+rVV10 gap: 3.523 eV
r²SCAN+rVV10 direct gap: 3.554 eV
gap in the hybrid: 5.707 eV
mean inverse hole mass: 0.23 per electron mass
mean inverse electron mass: 0.31 per electron mass

Polymorph S82 at 900 K, from its state S97 alone, its lowest in free energy:
volume: 29.28 Å³/atom
r²SCAN+rVV10 gap: 3.523 eV
r²SCAN+rVV10 direct gap: 3.554 eV
gap in the hybrid: 5.707 eV
mean inverse hole mass: 0.23 per electron mass
mean inverse electron mass: 0.31 per electron mass

Polymorph S82 at 1050 K, from its state S97 alone, its lowest in free energy:
volume: 29.28 Å³/atom
r²SCAN+rVV10 gap: 3.523 eV
r²SCAN+rVV10 direct gap: 3.554 eV
gap in the hybrid: 5.707 eV
mean inverse hole mass: 0.23 per electron mass
mean inverse electron mass: 0.31 per electron mass

Polymorph S82 at 1200 K, from its state S97 alone, its lowest in free energy:
volume: 29.28 Å³/atom
r²SCAN+rVV10 gap: 3.523 eV
r²SCAN+rVV10 direct gap: 3.554 eV
gap in the hybrid: 5.707 eV
mean inverse hole mass: 0.23 per electron mass
mean inverse electron mass: 0.31 per electron mass

Polymorph S82 at 1500 K, from its state S97 alone, its lowest in free energy:
volume: 29.28 Å³/atom
r²SCAN+rVV10 gap: 3.523 eV
r²SCAN+rVV10 direct gap: 3.554 eV
gap in the hybrid: 5.707 eV
mean inverse hole mass: 0.23 per electron mass
mean inverse electron mass: 0.31 per electron mass

Polymorph S82 at 1800 K, from its state S97 alone, its lowest in free energy:
volume: 29.28 Å³/atom
r²SCAN+rVV10 gap: 3.523 eV
r²SCAN+rVV10 direct gap: 3.554 eV
gap in the hybrid: 5.707 eV
mean inverse hole mass: 0.23 per electron mass
mean inverse electron mass: 0.31 per electron mass

The average r²SCAN+rVV10 gap of polymorph F1 at 300 K, as each ordering's share times its value:
F1-176: 0.9304 × 3.349 = 3.1159
F1-1: 0.0660 × 3.362 = 0.2220
F1-691: 0.0036 × 3.416 = 0.0122
The sum is 3.3501 over shares of 1.0000, which gives 3.350 eV.

The average r²SCAN+rVV10 gap of polymorph F1 at 900 K, as each ordering's share times its value:
F1-1242: 0.4015 × 3.121 = 1.2530
F1-1515: 0.3019 × 3.200 = 0.9661
F1-691: 0.2340 × 3.416 = 0.7993
F1-176: 0.0616 × 3.349 = 0.2062
F1-1: 0.0010 × 3.362 = 0.0034
The sum is 3.2281 over shares of 1.0000, which gives 3.228 eV.

The mean density of states of polymorph F1 at 300 K, per eV and atom, every 0.2 eV from -8 eV, with each ordering's valence top or Fermi level at 0:
0.00 0.00 0.00 0.00 0.01 0.27 0.72 1.13 0.53 0.11 0.00 0.00 0.03 0.36 0.54 0.31 0.07 0.23 0.22 0.18 0.12 0.52 0.76 0.73 0.30 0.59 0.68 0.88 1.31 1.59 1.72 1.39 1.22 1.20 1.32 1.51 1.42 1.11 0.45 0.44 0.26 0.01 0.00 0.00 0.00 0.00 0.00 0.00 0.00 0.00 0.00 0.00 0.00 0.00 0.00 0.00 0.02 0.16 0.16 0.09 0.24 0.25 0.26 0.41 0.33 0.36 0.38 0.35 0.30 0.33 0.41 0.35 0.31 0.35 0.46 0.58 0.62 0.62 0.59 0.67 0.72 0.72

The mean density of states of polymorph F1 at 900 K, per eV and atom, every 0.2 eV from -8 eV, with each ordering's valence top or Fermi level at 0:
0.00 0.00 0.01 0.09 0.25 0.48 0.71 0.79 0.30 0.15 0.02 0.06 0.25 0.42 0.39 0.14 0.16 0.20 0.22 0.15 0.38 0.63 0.80 0.42 0.55 0.61 0.73 0.94 1.38 1.62 1.66 1.33 1.38 1.28 1.49 1.46 1.23 0.67 0.41 0.29 0.20 0.01 0.00 0.00 0.00 0.00 0.00 0.00 0.00 0.00 0.00 0.00 0.00 0.00 0.00 0.02 0.12 0.16 0.16 0.21 0.25 0.24 0.27 0.36 0.39 0.31 0.31 0.32 0.34 0.39 0.41 0.45 0.44 0.43 0.48 0.58 0.61 0.61 0.61 0.66 0.66

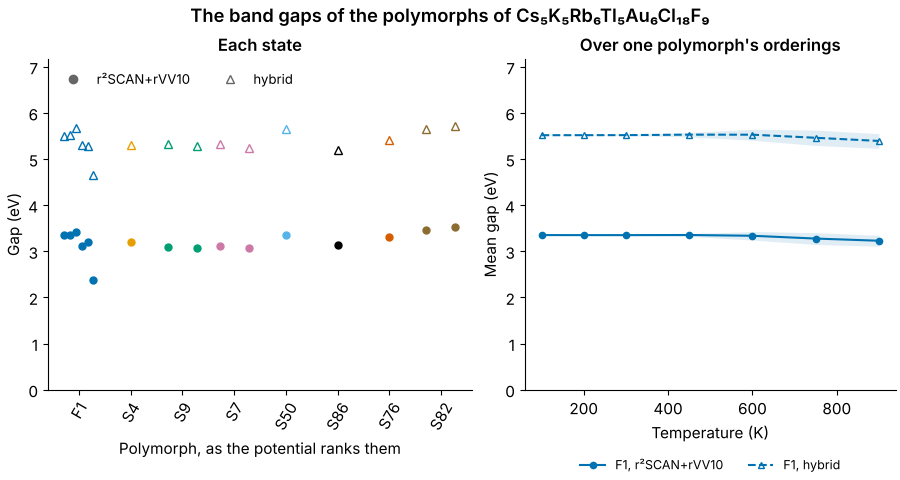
Left, the gaps of each polymorph's states that have DFT, with the hybrid's as triangles; in r²SCAN+rVV10 F1 has 2.38 to 3.42 eV, counting the cell that began quasirandom. Right, each polymorph with shared sites averaged over its own static orderings alone, with their spread shaded. In r²SCAN+rVV10 F1 has 3.35 eV at 300 K and 3.23 at 900 K.

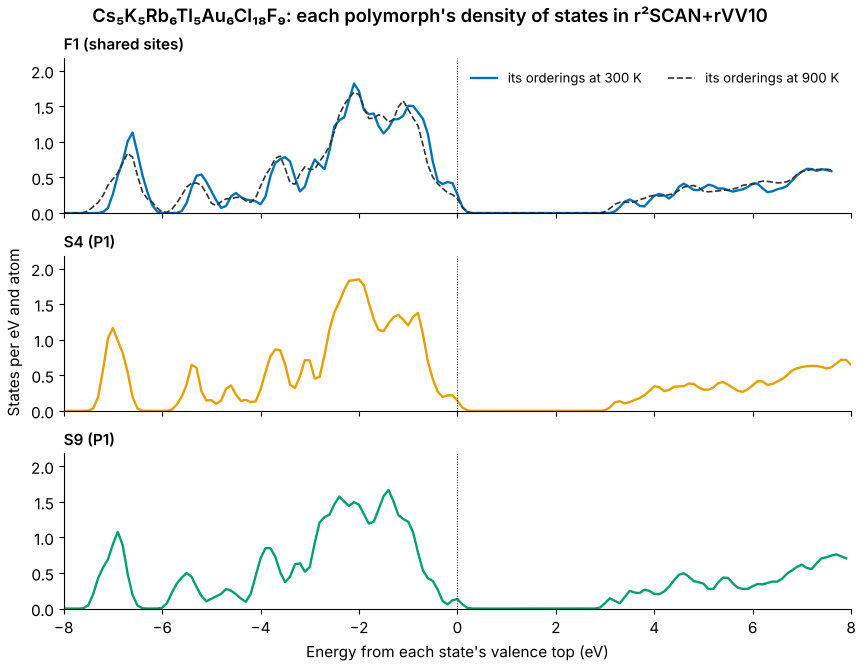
The density of states of F1, S4 and S9, the lowest 3 polymorphs in the potential at 300 K that have DFT. F1 is averaged over its own static orderings, as weighted at 300 and 900 K. Each state's valence top is put at 0, and each is smeared by 0.1 eV.
